# The search for the structures of K2Na5Li19Cu4Ag2Cl32 (part 2 of 2)

The nominal charges in K2Na5Li19Cu4Ag2Cl32 are K +1, Na +1, Li +1, Cu +1, Ag +1 and Cl -1. A search relaxed 38842 starts, in cells of up to 64 atoms, and found 5137 distinct states, numbered from the lowest. These energies come from a learned interatomic potential, not from DFT, and are for static structures at zero pressure. They are in meV per atom above the lowest state. A structure is given by its space group, its conventional cell in Å and degrees, and one atom of each site, with its Wyckoff position and fractional coordinates. Wave vectors and meshes refer to the primitive cell that was calculated, which isn't always the one printed. An atom's neighbours are those within 1.2 times the distance of its nearest, with each distance scaled by the two atoms' covalent radii, and any within the sum of those radii.

## The low-lying structures

S12, with 64 atoms in the cell that was calculated:
P1; a 9.452, b 12.281, c 13.639, α 69.0, β 71.7, γ 84.7
K 0.389 0.873 0.057
K 0.674 0.194 0.572
Na 0.230 0.502 0.827
Na 0.834 0.505 0.813
Na 0.842 0.836 0.628
Na 0.330 0.530 0.312
Na 0.978 0.183 0.849
Li 0.946 0.428 0.548
Li 0.967 0.738 0.344
Li 0.559 0.286 0.810
Li 0.588 0.602 0.580
Li 0.809 0.038 0.312
Li 0.833 0.354 0.098
Li 0.190 0.693 0.545
Li 0.202 0.996 0.349
Li 0.444 0.431 0.048
Li 0.073 0.301 0.286
Li 0.095 0.613 0.092
Li 0.445 0.916 0.548
Li 0.459 0.232 0.334
Li 0.071 0.821 0.799
Li 0.721 0.673 0.033
Li 0.917 0.905 0.067
Li 0.564 0.818 0.299
Li 0.578 0.122 0.103
Li 0.478 0.725 0.826
Cu 0.114 0.138 0.566
Cu 0.729 0.987 0.841
Cu 0.308 0.032 0.797
Cu 0.337 0.376 0.579
Ag 0.184 0.180 0.048
Ag 0.729 0.518 0.313
Cl 0.814 0.877 0.255
Cl 0.152 0.684 0.211
Cl 0.442 0.750 0.494
Cl 0.805 0.572 0.454
Cl 0.057 0.670 0.731
Cl 0.448 0.426 0.687
Cl 0.682 0.495 0.019
Cl 0.018 0.336 0.941
Cl 0.049 0.129 0.256
Cl 0.416 0.968 0.223
Cl 0.685 0.988 0.501
Cl 0.054 0.825 0.443
Cl 0.327 0.873 0.743
Cl 0.654 0.652 0.707
Cl 0.958 0.754 0.992
Cl 0.308 0.581 0.960
Cl 0.317 0.362 0.232
Cl 0.677 0.189 0.211
Cl 0.988 0.284 0.470
Cl 0.306 0.064 0.454
Cl 0.520 0.100 0.813
Cl 0.945 0.984 0.703
Cl 0.141 0.019 0.976
Cl 0.631 0.798 0.893
Cl 0.574 0.680 0.209
Cl 0.940 0.443 0.184
Cl 0.170 0.517 0.521
Cl 0.514 0.357 0.418
Cl 0.812 0.336 0.734
Cl 0.219 0.193 0.677
Cl 0.448 0.269 0.993
Cl 0.751 0.034 0.988
K has 4 or 6 Cl at 2.97–3.43 Å; Na has 4 or 5 Cl at 2.65–3.05 Å; Li has 4 Cl at 2.29–2.42 Å; Cu has 4 Cl at 2.30–2.42 Å; Ag has 4 Cl at 2.55–2.68 Å.
Volume 21.92 Å³/atom. Energy +0.4 meV/atom.
By those neighbours, the K polyhedra share corners with one another and form isolated groups; the Na polyhedra share corners and edges with one another and form isolated groups; the Li polyhedra share corners with one another and form a three-dimensional network; the Cu polyhedra share corners with one another and form chains; no two Ag share an anion. All the bonds between cations and anions together form a three-dimensional network.

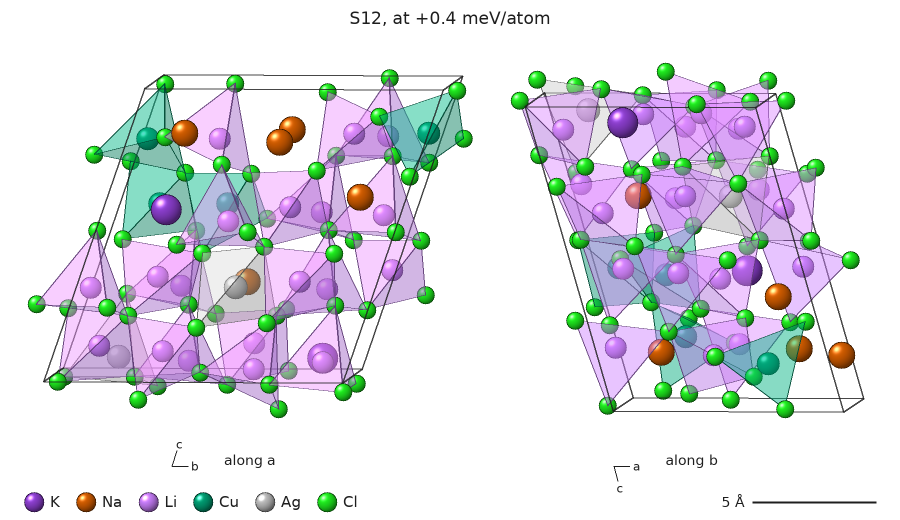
S12, at +0.4 meV/atom, seen along a (left) and along b (right), with its conventional cell outlined. Polyhedra are drawn round Li, Cu and Ag, and the bonds of K and Na are left out.

S13, with 64 atoms in the cell that was calculated:
P1; a 9.423, b 12.300, c 13.572, α 69.0, β 72.1, γ 84.6
K 0.393 0.853 0.054
K 0.686 0.199 0.570
Na 0.203 0.167 0.060
Na 0.842 0.496 0.817
Na 0.835 0.834 0.637
Na 0.329 0.527 0.314
Na 0.983 0.183 0.852
Li 0.943 0.434 0.543
Li 0.963 0.732 0.351
Li 0.584 0.600 0.581
Li 0.807 0.040 0.319
Li 0.836 0.351 0.106
Li 0.186 0.691 0.553
Li 0.192 0.998 0.352
Li 0.451 0.435 0.044
Li 0.068 0.308 0.291
Li 0.090 0.607 0.099
Li 0.444 0.918 0.551
Li 0.459 0.236 0.332
Li 0.076 0.817 0.802
Li 0.122 0.132 0.573
Li 0.731 0.669 0.030
Li 0.713 0.516 0.316
Li 0.928 0.904 0.067
Li 0.582 0.126 0.097
Li 0.313 0.039 0.797
Cu 0.565 0.292 0.802
Cu 0.479 0.723 0.817
Cu 0.734 0.985 0.843
Cu 0.337 0.378 0.576
Ag 0.228 0.500 0.834
Ag 0.557 0.830 0.295
Cl 0.831 0.884 0.253
Cl 0.150 0.680 0.216
Cl 0.433 0.751 0.506
Cl 0.790 0.567 0.445
Cl 0.059 0.664 0.739
Cl 0.434 0.431 0.693
Cl 0.689 0.492 0.019
Cl 0.028 0.332 0.950
Cl 0.037 0.136 0.266
Cl 0.390 0.987 0.201
Cl 0.682 0.989 0.507
Cl 0.050 0.824 0.450
Cl 0.330 0.875 0.745
Cl 0.663 0.644 0.706
Cl 0.962 0.752 0.994
Cl 0.306 0.582 0.960
Cl 0.317 0.365 0.228
Cl 0.674 0.187 0.212
Cl 0.001 0.284 0.474
Cl 0.310 0.066 0.451
Cl 0.528 0.100 0.811
Cl 0.953 0.983 0.705
Cl 0.150 0.014 0.974
Cl 0.645 0.795 0.885
Cl 0.582 0.665 0.208
Cl 0.918 0.448 0.201
Cl 0.167 0.520 0.520
Cl 0.522 0.365 0.415
Cl 0.820 0.335 0.730
Cl 0.225 0.195 0.678
Cl 0.466 0.278 0.985
Cl 0.756 0.031 0.990
K has 4 or 6 Cl at 2.97–3.57 Å; Na has 5 or 6 Cl at 2.66–3.17 Å; Li has 4 Cl at 2.29–2.46 Å; Cu has 4 Cl at 2.31–2.41 Å; Ag has 4 Cl at 2.57–2.66 Å.
Volume 21.82 Å³/atom. Energy +0.5 meV/atom.
By those neighbours, the K polyhedra share corners with one another and form isolated groups; the Na polyhedra share corners and edges with one another and form isolated groups; the Li polyhedra share corners with one another and form a three-dimensional network; the Cu polyhedra share corners with one another and form isolated groups; no two Ag share an anion. All the bonds between cations and anions together form a three-dimensional network.

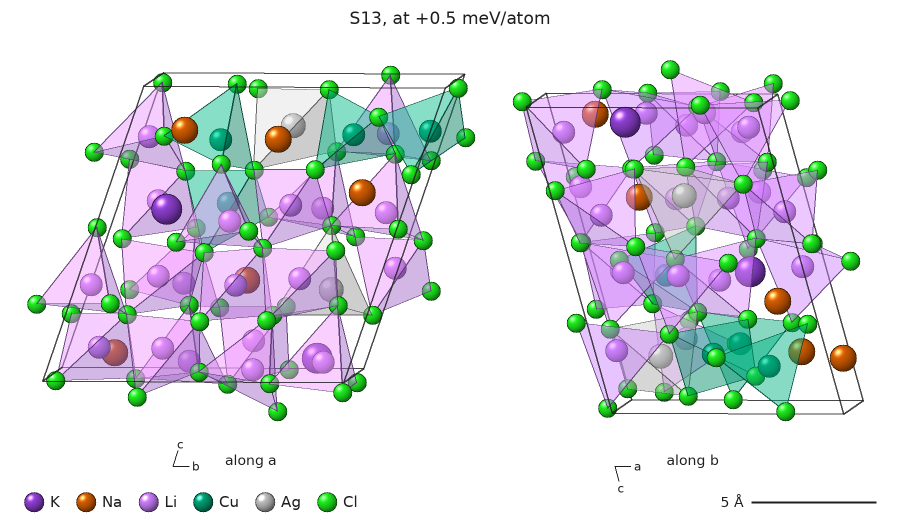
S13, at +0.5 meV/atom, seen along a (left) and along b (right), with its conventional cell outlined. Polyhedra are drawn round Li, Cu and Ag, and the bonds of K and Na are left out.

S14, with 64 atoms in the cell that was calculated:
P1; a 9.456, b 12.261, c 13.617, α 69.2, β 71.9, γ 84.7
K 0.387 0.872 0.056
K 0.679 0.196 0.576
Na 0.230 0.499 0.829
Na 0.830 0.503 0.813
Na 0.841 0.836 0.627
Na 0.331 0.530 0.309
Na 0.975 0.181 0.851
Li 0.948 0.428 0.544
Li 0.966 0.737 0.344
Li 0.587 0.603 0.579
Li 0.810 0.038 0.313
Li 0.834 0.351 0.099
Li 0.190 0.692 0.545
Li 0.203 0.995 0.348
Li 0.073 0.300 0.286
Li 0.093 0.612 0.093
Li 0.447 0.917 0.546
Li 0.462 0.229 0.333
Li 0.070 0.819 0.799
Li 0.116 0.132 0.572
Li 0.720 0.673 0.033
Li 0.917 0.904 0.068
Li 0.563 0.819 0.298
Li 0.576 0.124 0.101
Li 0.477 0.727 0.824
Li 0.333 0.374 0.577
Cu 0.558 0.292 0.805
Cu 0.446 0.438 0.045
Cu 0.727 0.986 0.843
Cu 0.307 0.034 0.794
Ag 0.186 0.179 0.047
Ag 0.727 0.515 0.313
Cl 0.814 0.876 0.256
Cl 0.151 0.684 0.211
Cl 0.442 0.751 0.493
Cl 0.804 0.571 0.453
Cl 0.057 0.668 0.732
Cl 0.443 0.428 0.684
Cl 0.685 0.494 0.019
Cl 0.017 0.335 0.940
Cl 0.050 0.128 0.254
Cl 0.416 0.969 0.220
Cl 0.685 0.991 0.501
Cl 0.054 0.825 0.444
Cl 0.326 0.874 0.741
Cl 0.653 0.652 0.706
Cl 0.956 0.753 0.992
Cl 0.306 0.585 0.958
Cl 0.319 0.359 0.232
Cl 0.679 0.188 0.210
Cl 0.994 0.280 0.470
Cl 0.305 0.064 0.454
Cl 0.517 0.098 0.816
Cl 0.943 0.983 0.704
Cl 0.140 0.018 0.975
Cl 0.630 0.797 0.892
Cl 0.574 0.679 0.209
Cl 0.941 0.442 0.185
Cl 0.172 0.517 0.518
Cl 0.513 0.355 0.420
Cl 0.813 0.334 0.731
Cl 0.215 0.196 0.678
Cl 0.447 0.272 0.990
Cl 0.749 0.033 0.989
K has 4 or 6 Cl at 2.97–3.40 Å; Na has 4 or 5 Cl at 2.65–3.06 Å; Li has 4 Cl at 2.29–2.43 Å; Cu has 4 Cl at 2.30–2.43 Å; Ag has 4 Cl at 2.56–2.69 Å.
Volume 21.91 Å³/atom. Energy +0.5 meV/atom.
By those neighbours, the K polyhedra share corners with one another and form isolated groups; the Na polyhedra share corners and edges with one another and form isolated groups; the Li polyhedra share corners with one another and form a three-dimensional network; the Cu polyhedra share corners with one another and form isolated groups; no two Ag share an anion. All the bonds between cations and anions together form a three-dimensional network.

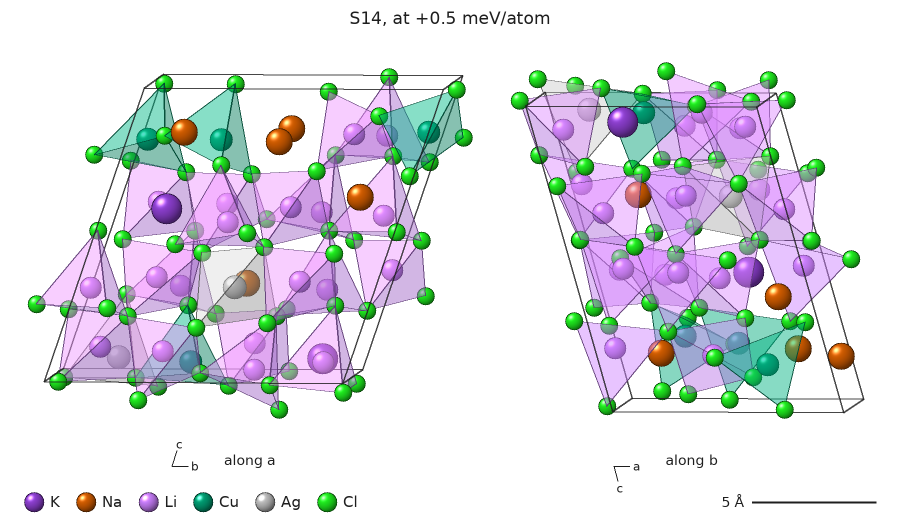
S14, at +0.5 meV/atom, seen along a (left) and along b (right), with its conventional cell outlined. Polyhedra are drawn round Li, Cu and Ag, and the bonds of K and Na are left out.

S15, with 64 atoms in the cell that was calculated:
P1; a 9.457, b 12.269, c 13.606, α 69.1, β 71.8, γ 84.8
K 0.385 0.873 0.056
K 0.677 0.197 0.572
Na 0.229 0.510 0.829
Na 0.830 0.508 0.816
Na 0.832 0.839 0.633
Na 0.324 0.536 0.313
Na 0.972 0.189 0.854
Li 0.942 0.432 0.550
Li 0.959 0.741 0.348
Li 0.553 0.292 0.810
Li 0.581 0.605 0.581
Li 0.803 0.042 0.314
Li 0.830 0.358 0.101
Li 0.184 0.698 0.546
Li 0.195 0.000 0.351
Li 0.441 0.437 0.049
Li 0.069 0.306 0.289
Li 0.088 0.618 0.097
Li 0.441 0.920 0.547
Li 0.455 0.236 0.335
Li 0.064 0.826 0.801
Li 0.112 0.137 0.574
Li 0.717 0.677 0.035
Li 0.912 0.909 0.069
Li 0.572 0.127 0.104
Li 0.329 0.379 0.581
Cu 0.556 0.827 0.300
Cu 0.468 0.733 0.825
Cu 0.724 0.992 0.843
Cu 0.301 0.040 0.798
Ag 0.181 0.184 0.051
Ag 0.720 0.522 0.316
Cl 0.807 0.880 0.258
Cl 0.145 0.690 0.215
Cl 0.437 0.754 0.494
Cl 0.800 0.574 0.457
Cl 0.053 0.675 0.733
Cl 0.439 0.430 0.689
Cl 0.679 0.499 0.022
Cl 0.016 0.343 0.943
Cl 0.042 0.133 0.258
Cl 0.407 0.974 0.221
Cl 0.680 0.991 0.503
Cl 0.046 0.831 0.447
Cl 0.321 0.880 0.743
Cl 0.647 0.653 0.710
Cl 0.953 0.759 0.994
Cl 0.302 0.587 0.965
Cl 0.314 0.367 0.233
Cl 0.673 0.192 0.212
Cl 0.990 0.286 0.473
Cl 0.301 0.069 0.455
Cl 0.516 0.104 0.813
Cl 0.940 0.989 0.704
Cl 0.136 0.023 0.979
Cl 0.632 0.802 0.891
Cl 0.569 0.685 0.210
Cl 0.935 0.448 0.189
Cl 0.166 0.521 0.523
Cl 0.507 0.360 0.423
Cl 0.807 0.340 0.736
Cl 0.210 0.201 0.681
Cl 0.444 0.275 0.994
Cl 0.746 0.038 0.990
K has 4 or 6 Cl at 2.97–3.45 Å; Na has 4 or 5 Cl at 2.65–3.05 Å; Li has 4 Cl at 2.28–2.44 Å; Cu has 4 Cl at 2.31–2.44 Å; Ag has 4 Cl at 2.55–2.69 Å.
Volume 21.88 Å³/atom. Energy +0.5 meV/atom.
By those neighbours, the K polyhedra share corners with one another and form isolated groups; the Na polyhedra share corners and edges with one another and form isolated groups; the Li polyhedra share corners with one another and form a three-dimensional network; the Cu polyhedra share corners with one another and form isolated groups; no two Ag share an anion. All the bonds between cations and anions together form a three-dimensional network.

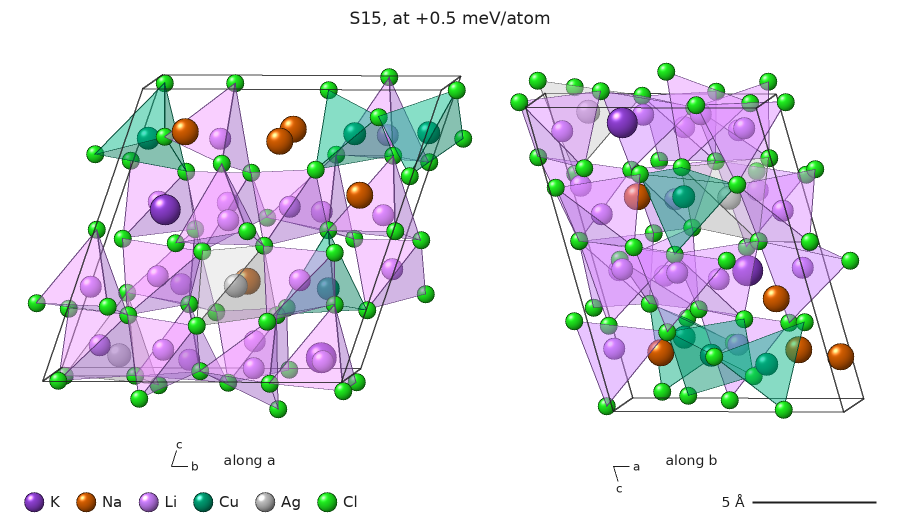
S15, at +0.5 meV/atom, seen along a (left) and along b (right), with its conventional cell outlined. Polyhedra are drawn round Li, Cu and Ag, and the bonds of K and Na are left out.

S16, with 64 atoms in the cell that was calculated:
P1; a 9.450, b 12.280, c 13.631, α 69.1, β 71.7, γ 84.8
K 0.395 0.871 0.056
K 0.676 0.197 0.570
Na 0.234 0.501 0.826
Na 0.837 0.505 0.815
Na 0.843 0.835 0.629
Na 0.332 0.530 0.311
Na 0.982 0.183 0.851
Li 0.949 0.427 0.548
Li 0.970 0.737 0.344
Li 0.564 0.287 0.809
Li 0.592 0.601 0.579
Li 0.813 0.038 0.313
Li 0.837 0.353 0.100
Li 0.194 0.693 0.545
Li 0.206 0.995 0.349
Li 0.446 0.432 0.048
Li 0.076 0.299 0.290
Li 0.098 0.611 0.093
Li 0.448 0.917 0.547
Li 0.463 0.231 0.332
Li 0.073 0.819 0.800
Li 0.119 0.133 0.572
Li 0.920 0.905 0.068
Li 0.567 0.820 0.299
Li 0.581 0.123 0.102
Li 0.480 0.725 0.825
Cu 0.723 0.673 0.034
Cu 0.734 0.989 0.840
Cu 0.312 0.033 0.796
Cu 0.339 0.376 0.577
Ag 0.189 0.179 0.049
Ag 0.733 0.520 0.309
Cl 0.818 0.876 0.256
Cl 0.155 0.685 0.210
Cl 0.446 0.750 0.494
Cl 0.808 0.570 0.453
Cl 0.062 0.669 0.732
Cl 0.452 0.425 0.686
Cl 0.685 0.495 0.022
Cl 0.022 0.337 0.942
Cl 0.052 0.128 0.257
Cl 0.420 0.968 0.221
Cl 0.688 0.988 0.501
Cl 0.057 0.825 0.444
Cl 0.329 0.873 0.743
Cl 0.657 0.650 0.707
Cl 0.959 0.753 0.994
Cl 0.311 0.582 0.959
Cl 0.320 0.361 0.232
Cl 0.682 0.188 0.210
Cl 0.994 0.280 0.473
Cl 0.309 0.065 0.454
Cl 0.525 0.100 0.812
Cl 0.950 0.982 0.703
Cl 0.145 0.019 0.977
Cl 0.636 0.800 0.888
Cl 0.574 0.681 0.209
Cl 0.946 0.440 0.186
Cl 0.173 0.517 0.520
Cl 0.517 0.359 0.416
Cl 0.816 0.336 0.735
Cl 0.221 0.194 0.678
Cl 0.452 0.270 0.992
Cl 0.755 0.033 0.988
K has 4 or 6 Cl at 2.98–3.45 Å; Na has 4 or 5 Cl at 2.65–3.07 Å; Li has 4 Cl at 2.28–2.43 Å; Cu has 4 Cl at 2.30–2.42 Å; Ag has 4 Cl at 2.55–2.69 Å.
Volume 21.91 Å³/atom. Energy +0.5 meV/atom.

S17, with 64 atoms in the cell that was calculated:
P1; a 9.462, b 12.246, c 13.618, α 69.4, β 71.7, γ 84.9
K 0.392 0.869 0.057
K 0.678 0.206 0.572
Na 0.236 0.504 0.826
Na 0.834 0.506 0.814
Na 0.836 0.839 0.631
Na 0.332 0.530 0.311
Na 0.976 0.184 0.853
Li 0.950 0.430 0.546
Li 0.967 0.739 0.346
Li 0.589 0.604 0.578
Li 0.810 0.039 0.315
Li 0.836 0.353 0.099
Li 0.191 0.696 0.546
Li 0.203 0.996 0.350
Li 0.448 0.432 0.047
Li 0.075 0.301 0.288
Li 0.096 0.613 0.094
Li 0.448 0.919 0.548
Li 0.462 0.231 0.332
Li 0.072 0.819 0.801
Li 0.118 0.134 0.573
Li 0.723 0.672 0.033
Li 0.919 0.905 0.069
Li 0.564 0.820 0.299
Li 0.578 0.122 0.103
Li 0.307 0.041 0.799
Cu 0.562 0.290 0.807
Cu 0.473 0.731 0.823
Cu 0.731 0.988 0.841
Cu 0.335 0.376 0.578
Ag 0.186 0.180 0.049
Ag 0.729 0.520 0.312
Cl 0.815 0.877 0.257
Cl 0.153 0.684 0.213
Cl 0.444 0.752 0.494
Cl 0.806 0.571 0.454
Cl 0.060 0.669 0.733
Cl 0.450 0.427 0.684
Cl 0.685 0.494 0.021
Cl 0.023 0.339 0.941
Cl 0.050 0.129 0.257
Cl 0.416 0.968 0.221
Cl 0.685 0.995 0.503
Cl 0.052 0.827 0.447
Cl 0.327 0.878 0.743
Cl 0.655 0.652 0.706
Cl 0.959 0.753 0.994
Cl 0.310 0.582 0.962
Cl 0.321 0.361 0.230
Cl 0.680 0.188 0.210
Cl 0.997 0.282 0.472
Cl 0.307 0.065 0.454
Cl 0.523 0.098 0.812
Cl 0.949 0.984 0.705
Cl 0.143 0.019 0.977
Cl 0.638 0.796 0.891
Cl 0.575 0.681 0.208
Cl 0.943 0.443 0.187
Cl 0.172 0.520 0.519
Cl 0.514 0.359 0.417
Cl 0.816 0.337 0.733
Cl 0.218 0.195 0.681
Cl 0.450 0.269 0.992
Cl 0.753 0.033 0.989
K has 4 or 6 Cl at 2.98–3.46 Å; Na has 4 or 5 Cl at 2.65–3.13 Å; Li has 4 Cl at 2.28–2.42 Å; Cu has 4 Cl at 2.31–2.38 Å; Ag has 4 Cl at 2.55–2.68 Å.
Volume 21.90 Å³/atom. Energy +0.5 meV/atom.

S324, with 64 atoms in the cell that was calculated:
P1; a 12.156, b 12.223, c 12.481, α 81.4, β 61.0, γ 60.4
K 0.161 0.959 0.423
K 0.524 0.667 0.476
Na 0.956 0.512 0.259
Na 0.027 0.691 0.444
Na 0.146 0.670 0.688
Na 0.719 0.117 0.610
Na 0.677 0.926 0.418
Li 0.763 0.846 0.858
Li 0.959 0.796 0.029
Li 0.809 0.575 0.048
Li 0.024 0.456 0.709
Li 0.216 0.409 0.900
Li 0.295 0.573 0.063
Li 0.292 0.320 0.325
Li 0.700 0.416 0.905
Li 0.529 0.206 0.975
Li 0.707 0.157 0.164
Li 0.803 0.309 0.322
Li 0.926 0.314 0.553
Li 0.022 0.215 0.966
Li 0.212 0.157 0.154
Li 0.040 0.956 0.198
Li 0.427 0.051 0.817
Li 0.268 0.840 0.857
Li 0.464 0.785 0.021
Li 0.546 0.953 0.200
Cu 0.447 0.310 0.537
Cu 0.522 0.473 0.724
Cu 0.926 0.070 0.821
Cu 0.702 0.681 0.676
Ag 0.485 0.514 0.260
Ag 0.269 0.114 0.601
Cl 0.642 0.785 0.049
Cl 0.944 0.870 0.852
Cl 0.723 0.501 0.239
Cl 0.003 0.585 0.034
Cl 0.896 0.676 0.694
Cl 0.264 0.680 0.446
Cl 0.897 0.410 0.904
Cl 0.228 0.429 0.707
Cl 0.183 0.510 0.254
Cl 0.490 0.582 0.055
Cl 0.125 0.321 0.533
Cl 0.491 0.301 0.335
Cl 0.409 0.401 0.909
Cl 0.720 0.478 0.710
Cl 0.397 0.158 0.170
Cl 0.709 0.225 0.980
Cl 0.619 0.353 0.533
Cl 0.999 0.282 0.339
Cl 0.613 0.045 0.833
Cl 0.912 0.139 0.641
Cl 0.899 0.159 0.161
Cl 0.213 0.220 0.967
Cl 0.909 0.939 0.408
Cl 0.251 0.953 0.157
Cl 0.137 0.048 0.811
Cl 0.489 0.103 0.611
Cl 0.142 0.788 0.052
Cl 0.481 0.835 0.824
Cl 0.429 0.937 0.414
Cl 0.747 0.951 0.184
Cl 0.336 0.672 0.735
Cl 0.778 0.685 0.464
K has 5 Cl at 2.90–3.28 Å; Na has 5 Cl at 2.62–3.04 Å; Li has 4 Cl at 2.29–2.41 Å; Cu has 4 Cl at 2.30–2.45 Å; Ag has 4 Cl at 2.56–2.70 Å.
Volume 21.87 Å³/atom. Energy +3.6 meV/atom.
By those neighbours, the K polyhedra share edges with one another and form isolated groups; the Na polyhedra share corners and edges with one another and form isolated groups; the Li polyhedra share corners with one another and form a three-dimensional network; the Cu polyhedra share corners with one another and form isolated groups; no two Ag share an anion. All the bonds between cations and anions together form a three-dimensional network.

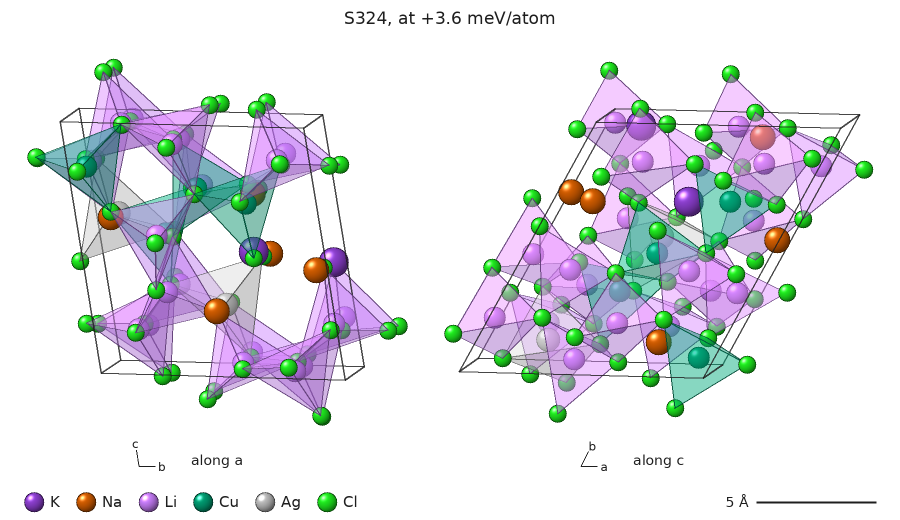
S324, at +3.6 meV/atom, seen along a (left) and along c (right), with its conventional cell outlined. Polyhedra are drawn round Li, Cu and Ag, and the bonds of K and Na are left out.

S587, with 64 atoms in the cell that was calculated:
P1; a 12.243, b 12.249, c 12.487, α 81.8, β 60.7, γ 60.3
K 0.235 0.502 0.745
K 0.688 0.301 0.524
Na 0.744 0.482 0.737
Na 0.173 0.303 0.550
Na 0.510 0.330 0.306
Na 0.521 0.052 0.582
Na 0.046 0.062 0.585
Li 0.784 0.206 0.970
Li 0.442 0.425 0.948
Li 0.197 0.545 0.285
Li 0.925 0.424 0.946
Li 0.928 0.692 0.674
Li 0.016 0.582 0.107
Li 0.707 0.793 0.037
Li 0.012 0.859 0.840
Li 0.445 0.688 0.677
Li 0.790 0.697 0.454
Li 0.814 0.932 0.185
Li 0.204 0.785 0.032
Li 0.526 0.845 0.844
Li 0.203 0.037 0.802
Li 0.295 0.951 0.185
Li 0.968 0.160 0.142
Li 0.271 0.209 0.982
Li 0.688 0.044 0.803
Li 0.061 0.325 0.323
Cu 0.470 0.155 0.140
Cu 0.521 0.601 0.101
Cu 0.287 0.714 0.456
Cu 0.714 0.531 0.285
Ag 0.466 0.883 0.392
Ag 0.968 0.891 0.401
Cl 0.471 0.218 0.955
Cl 0.673 0.126 0.144
Cl 0.489 0.491 0.751
Cl 0.628 0.416 0.965
Cl 0.266 0.327 0.302
Cl 0.411 0.293 0.539
Cl 0.213 0.589 0.092
Cl 0.367 0.573 0.293
Cl 0.966 0.490 0.745
Cl 0.105 0.409 0.976
Cl 0.986 0.674 0.463
Cl 0.099 0.742 0.654
Cl 0.714 0.601 0.098
Cl 0.896 0.529 0.304
Cl 0.717 0.841 0.846
Cl 0.915 0.773 0.024
Cl 0.494 0.665 0.468
Cl 0.627 0.713 0.664
Cl 0.485 0.956 0.184
Cl 0.690 0.882 0.377
Cl 0.218 0.837 0.836
Cl 0.397 0.786 0.030
Cl 0.269 0.056 0.591
Cl 0.374 0.048 0.827
Cl 0.994 0.953 0.185
Cl 0.181 0.909 0.384
Cl 0.986 0.205 0.944
Cl 0.140 0.161 0.177
Cl 0.742 0.045 0.596
Cl 0.866 0.061 0.813
Cl 0.745 0.330 0.268
Cl 0.941 0.301 0.534
K has 5 Cl at 2.92–3.37 Å; Na has 4 or 5 Cl at 2.60–3.04 Å; Li has 4 Cl at 2.30–2.41 Å; Cu has 4 Cl at 2.32–2.41 Å; Ag has 4 Cl at 2.56–2.65 Å.
Volume 21.95 Å³/atom. Energy +4.8 meV/atom.
By those neighbours, the K polyhedra share edges with one another and form isolated groups; the Na polyhedra share corners and edges with one another and form isolated groups; the Li polyhedra share corners with one another and form a three-dimensional network; the Cu polyhedra share corners with one another and form isolated groups; no two Ag share an anion. All the bonds between cations and anions together form a three-dimensional network.

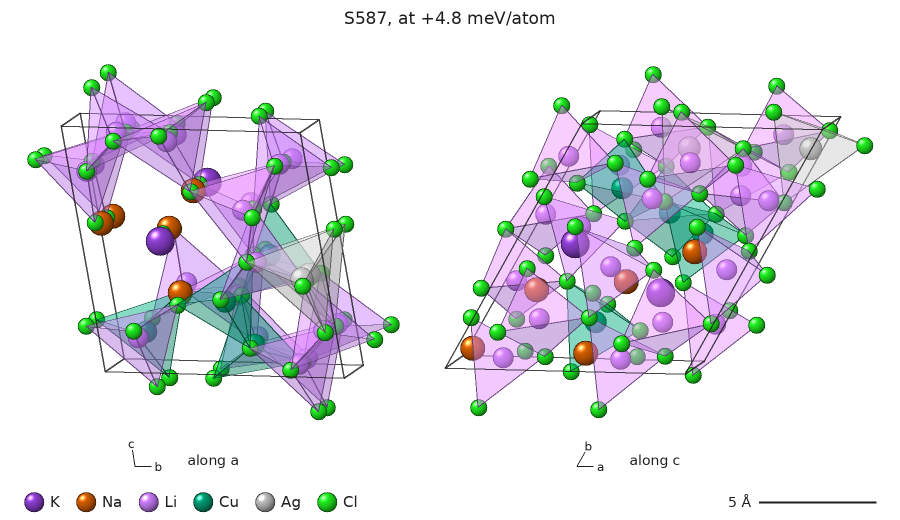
S587, at +4.8 meV/atom, seen along a (left) and along c (right), with its conventional cell outlined. Polyhedra are drawn round Li, Cu and Ag, and the bonds of K and Na are left out.

S1131, with 64 atoms in the cell that was calculated:
P1; a 9.446, b 12.256, c 13.573, α 70.2, β 71.3, γ 85.0
K 0.718 0.182 0.500
K 0.596 0.900 0.289
Na 0.191 0.176 0.076
Na 0.845 0.823 0.637
Na 0.354 0.531 0.303
Na 0.321 0.870 0.079
Na 0.987 0.203 0.860
Li 0.937 0.428 0.560
Li 0.565 0.304 0.787
Li 0.565 0.602 0.604
Li 0.911 0.965 0.356
Li 0.820 0.361 0.110
Li 0.187 0.682 0.560
Li 0.440 0.443 0.035
Li 0.454 0.732 0.843
Li 0.066 0.324 0.301
Li 0.076 0.605 0.088
Li 0.434 0.903 0.565
Li 0.455 0.242 0.325
Li 0.074 0.815 0.803
Li 0.113 0.122 0.584
Li 0.694 0.691 0.046
Li 0.710 0.994 0.844
Li 0.702 0.521 0.329
Li 0.335 0.059 0.782
Li 0.325 0.382 0.581
Cu 0.205 0.494 0.838
Cu 0.210 0.020 0.348
Cu 0.947 0.922 0.038
Cu 0.584 0.157 0.080
Ag 0.989 0.696 0.357
Ag 0.818 0.513 0.830
Cl 0.925 0.893 0.221
Cl 0.188 0.666 0.190
Cl 0.425 0.743 0.516
Cl 0.772 0.552 0.472
Cl 0.056 0.652 0.746
Cl 0.400 0.440 0.706
Cl 0.672 0.508 0.027
Cl 0.031 0.343 0.964
Cl 0.022 0.144 0.291
Cl 0.367 0.010 0.180
Cl 0.691 0.945 0.496
Cl 0.072 0.836 0.450
Cl 0.322 0.883 0.749
Cl 0.641 0.657 0.727
Cl 0.946 0.756 0.992
Cl 0.284 0.575 0.948
Cl 0.316 0.364 0.223
Cl 0.669 0.188 0.209
Cl 0.001 0.280 0.488
Cl 0.324 0.066 0.456
Cl 0.572 0.131 0.748
Cl 0.940 0.969 0.712
Cl 0.175 0.035 0.959
Cl 0.565 0.820 0.932
Cl 0.590 0.677 0.230
Cl 0.906 0.449 0.215
Cl 0.166 0.525 0.507
Cl 0.513 0.366 0.417
Cl 0.818 0.355 0.748
Cl 0.213 0.202 0.679
Cl 0.463 0.288 0.971
Cl 0.758 0.045 0.984
K has 5 or 6 Cl at 2.95–3.46 Å; Na has 4 or 5 Cl at 2.61–3.11 Å; Li has 4 Cl at 2.26–2.46 Å; Cu has 4 Cl at 2.29–2.54 Å; Ag has 4 Cl at 2.54–2.74 Å.
Volume 21.87 Å³/atom. Energy +6.2 meV/atom.
By those neighbours, the K polyhedra share corners with one another and form isolated groups; the Na polyhedra share corners and edges with one another and form isolated groups; the Li polyhedra share corners with one another and form a three-dimensional network; the Cu polyhedra share corners with one another and form isolated groups; no two Ag share an anion. All the bonds between cations and anions together form a three-dimensional network.

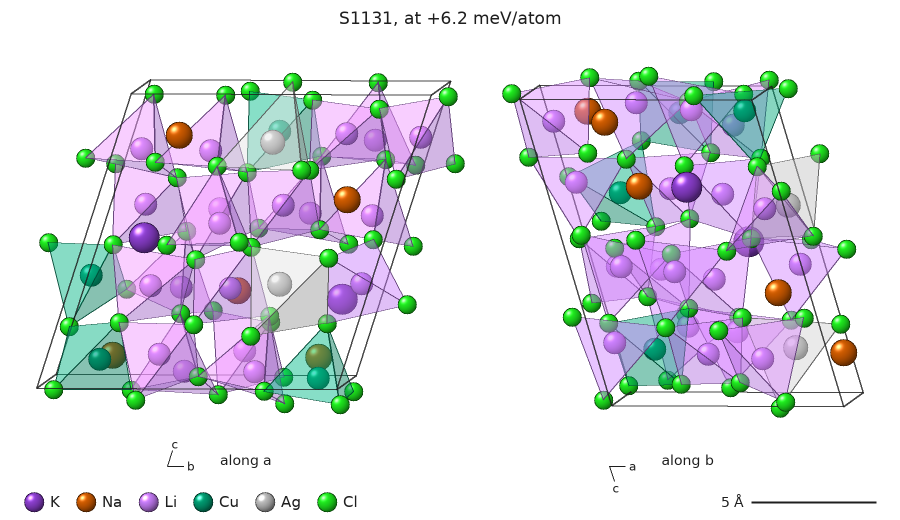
S1131, at +6.2 meV/atom, seen along a (left) and along b (right), with its conventional cell outlined. Polyhedra are drawn round Li, Cu and Ag, and the bonds of K and Na are left out.

S1309, with 64 atoms in the cell that was calculated:
P1; a 9.419, b 12.302, c 13.626, α 69.3, β 71.3, γ 84.5
K 0.345 0.847 0.074
K 0.603 0.889 0.279
Na 0.188 0.169 0.076
Na 0.824 0.839 0.652
Na 0.350 0.518 0.313
Na 0.701 0.189 0.524
Na 0.981 0.203 0.860
Li 0.933 0.433 0.556
Li 0.565 0.306 0.787
Li 0.563 0.605 0.595
Li 0.205 0.498 0.841
Li 0.894 0.981 0.360
Li 0.824 0.351 0.108
Li 0.183 0.688 0.561
Li 0.440 0.435 0.041
Li 0.061 0.326 0.300
Li 0.076 0.599 0.091
Li 0.436 0.914 0.564
Li 0.467 0.233 0.329
Li 0.078 0.817 0.805
Li 0.107 0.133 0.578
Li 0.714 0.679 0.037
Li 0.721 0.999 0.838
Li 0.706 0.518 0.324
Li 0.331 0.065 0.776
Li 0.331 0.384 0.582
Cu 0.203 0.022 0.353
Cu 0.464 0.727 0.833
Cu 0.947 0.925 0.041
Cu 0.574 0.154 0.085
Ag 0.985 0.708 0.368
Ag 0.821 0.516 0.823
Cl 0.932 0.904 0.222
Cl 0.159 0.638 0.216
Cl 0.424 0.755 0.513
Cl 0.768 0.558 0.464
Cl 0.058 0.655 0.750
Cl 0.403 0.443 0.705
Cl 0.676 0.500 0.023
Cl 0.035 0.342 0.960
Cl 0.026 0.151 0.284
Cl 0.363 0.009 0.187
Cl 0.683 0.981 0.505
Cl 0.052 0.842 0.462
Cl 0.326 0.884 0.751
Cl 0.651 0.658 0.710
Cl 0.956 0.758 0.996
Cl 0.291 0.576 0.951
Cl 0.319 0.356 0.231
Cl 0.674 0.178 0.208
Cl 0.967 0.279 0.490
Cl 0.314 0.070 0.460
Cl 0.571 0.133 0.745
Cl 0.952 0.977 0.714
Cl 0.172 0.040 0.953
Cl 0.616 0.810 0.900
Cl 0.582 0.671 0.218
Cl 0.902 0.447 0.206
Cl 0.167 0.526 0.512
Cl 0.525 0.355 0.424
Cl 0.817 0.356 0.745
Cl 0.207 0.209 0.675
Cl 0.458 0.286 0.971
Cl 0.750 0.040 0.987
K has 4 or 5 Cl at 2.92–3.42 Å; Na has 4 or 5 Cl at 2.61–2.80 Å; Li has 4 Cl at 2.26–2.50 Å; Cu has 4 Cl at 2.28–2.48 Å; Ag has 4 Cl at 2.55–2.67 Å.
Volume 21.85 Å³/atom. Energy +6.6 meV/atom.
By those neighbours, the K polyhedra share corners with one another and form isolated groups; the Na polyhedra share corners and edges with one another and form isolated groups; the Li polyhedra share corners with one another and form a three-dimensional network; the Cu polyhedra share corners with one another and form isolated groups; no two Ag share an anion. All the bonds between cations and anions together form a three-dimensional network.

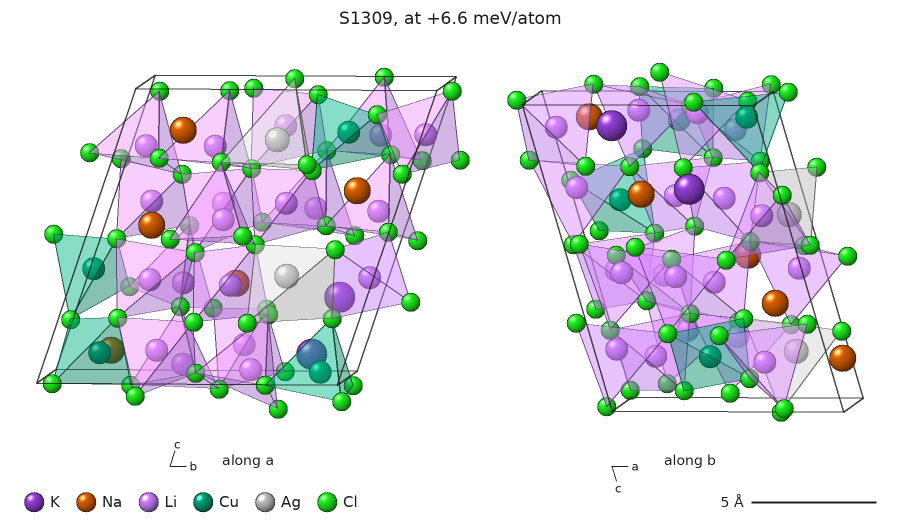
S1309, at +6.6 meV/atom, seen along a (left) and along b (right), with its conventional cell outlined. Polyhedra are drawn round Li, Cu and Ag, and the bonds of K and Na are left out.

S3245, with 64 atoms in the cell that was calculated:
P1; a 9.187, b 12.078, c 12.090, α 81.8, β 71.5, γ 74.7
K 0.698 0.764 0.112
K 0.928 0.424 0.813
Na 0.531 0.614 0.724
Na 0.800 0.979 0.585
Na 0.927 0.662 0.522
Na 0.214 0.262 0.168
Na 0.084 0.581 0.212
Li 0.648 0.056 0.876
Li 0.337 0.953 0.118
Li 0.589 0.288 0.012
Li 0.980 0.128 0.056
Li 0.173 0.799 0.645
Li 0.758 0.765 0.808
Li 0.436 0.159 0.524
Li 0.046 0.107 0.713
Li 0.399 0.923 0.777
Li 0.678 0.515 0.416
Li 0.682 0.290 0.651
Li 0.324 0.709 0.350
Li 0.947 0.894 0.283
Li 0.558 0.844 0.458
Li 0.580 0.074 0.231
Li 0.823 0.206 0.352
Li 0.194 0.020 0.414
Li 0.843 0.433 0.132
Li 0.462 0.390 0.287
Cu 0.296 0.235 0.825
Cu 0.192 0.568 0.873
Cu 0.429 0.620 0.064
Cu 0.038 0.887 0.934
Ag 0.067 0.346 0.474
Ag 0.300 0.479 0.593
Cl 0.862 0.953 0.104
Cl 0.158 0.049 0.876
Cl 0.486 0.126 0.060
Cl 0.525 0.891 0.934
Cl 0.096 0.295 0.988
Cl 0.396 0.430 0.782
Cl 0.646 0.602 0.910
Cl 0.773 0.229 0.830
Cl 0.254 0.754 0.835
Cl 0.650 0.806 0.645
Cl 0.901 0.927 0.778
Cl 0.031 0.641 0.710
Cl 0.531 0.124 0.715
Cl 0.938 0.156 0.527
Cl 0.190 0.273 0.651
Cl 0.299 0.975 0.587
Cl 0.785 0.474 0.591
Cl 0.208 0.529 0.401
Cl 0.433 0.672 0.520
Cl 0.576 0.331 0.470
Cl 0.074 0.846 0.458
Cl 0.442 0.908 0.290
Cl 0.692 0.032 0.398
Cl 0.818 0.726 0.337
Cl 0.344 0.209 0.350
Cl 0.728 0.262 0.158
Cl 0.940 0.391 0.295
Cl 0.084 0.070 0.227
Cl 0.588 0.555 0.240
Cl 0.978 0.581 0.028
Cl 0.244 0.762 0.166
Cl 0.372 0.435 0.105
K has 6 Cl at 2.92–3.26 Å; Na has 6 Cl at 2.65–2.86 Å; Li has 4 to 6 Cl at 2.32–2.86 Å (uncounted ones from 2.90); Cu has 3 or 4 Cl at 2.23–2.68 Å (uncounted ones from 2.74); Ag has 6 Cl at 2.64–2.85 Å.
Volume 19.14 Å³/atom. Energy +12.1 meV/atom.
By those neighbours, no two K share an anion; the Na polyhedra share corners and edges with one another and form isolated groups; the Li polyhedra share corners and edges with one another and form a three-dimensional network; the Cu polyhedra share corners with one another and form isolated groups; the Ag polyhedra share edges with one another and form isolated groups. All the bonds between cations and anions together form a three-dimensional network.

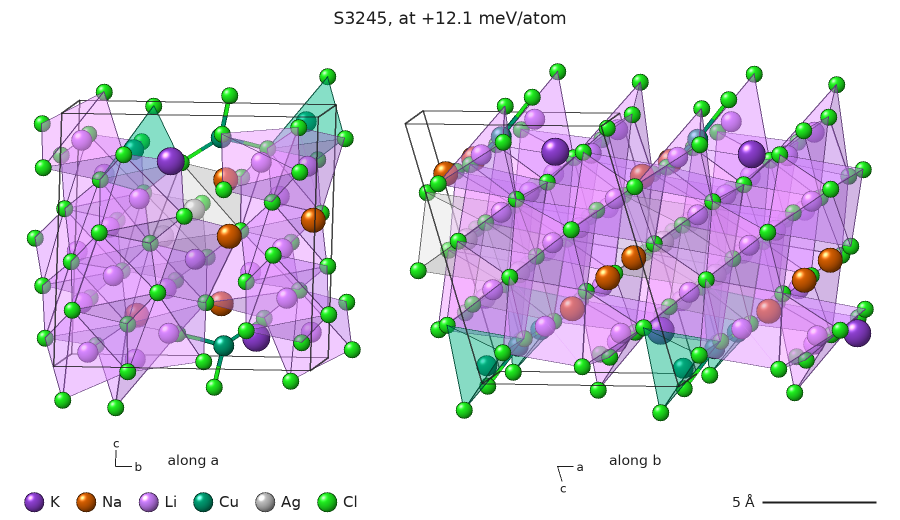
S3245, at +12.1 meV/atom, seen along a (left) and along b (right), with its conventional cell outlined. Polyhedra are drawn round Li, Cu and Ag where four to nine neighbours enclose it, and the bonds of K and Na are left out.

The lowest state's formation energy from the elements is -1.754 eV per atom. It lies at +31.9 meV/atom against the lowest mixture of the competing phases that were tried. At 0 K in this potential, K2Na5Li19Cu4Ag2Cl32 is unstable against decomposition into AgCl, LiCl, NaCl, K2CuCl3 and CuCl. In this potential, at 100, 200, 300, 450 and 600 K K2Na5Li19Cu4Ag2Cl32 is unstable, and would split into AgCl, CuCl, K2CuCl3, LiCl and NaCl; at 750 K it is within 5 meV/atom of AgCl, CuCl, K2CuCl3, LiCl and NaCl, which is taken as too close to call; at 900 K it would not split into AgCl, CuCl, K2CuCl3, LiCl and NaCl.
